# The electronic properties of each polymorph of Sc2SnI8

The nominal charges in Sc2SnI8 are Sc +3, Sn +2 and I -1. A search with a learned interatomic potential found its low states, of which a few were chosen to stand for the rest. The states were relaxed in DFT (VASP 6.6.1, r²SCAN+rVV10, PAW, a cutoff of 600 eV, no spin-orbit coupling and no U), keeping their symmetry. They were picked by the potential's energies, as the lowest states of the close polymorphs and of some unlike ones, with samples of the orderings, so some low states are left out. The relaxations used a coarser k-mesh than the final energies and bands. A structure is given by its space group, its conventional cell in Å and degrees, and one atom of each site, with its Wyckoff position and fractional coordinates. Wave vectors and meshes refer to the primitive cell that was calculated, which isn't always the one printed. An atom's neighbours are those within 1.2 times the distance of its nearest, with each distance scaled by the two atoms' covalent radii, and any within the sum of those radii.

The states, with their space group (at a looser tolerance than in the listed structures), their energy in meV per atom above the lowest in DFT and in the learned potential, their volume in Å³/atom, and their r²SCAN+rVV10 gap in eV:
F1-1 (one ordering of polymorph F1), P-1: 0.0, 0.0, 39.31, 1.91 (3.07 in the hybrid)
F2-1 (one ordering of polymorph F2), P-1: +1.7, +1.4, 39.38, 1.90 (3.03 in the hybrid)
S19 (an ordered state), P-1: +1.7, +2.2, 39.40, 1.83 (2.98 in the hybrid)
S7 (an ordered state), P-1: +1.9, +1.7, 39.51, 1.90 (3.04 in the hybrid)
F3-1 (one ordering of polymorph F3), P-1: +2.4, +1.5, 39.65, 1.87 (3.02 in the hybrid)
S36 (an ordered state), P-1: +3.0, +3.6, 39.74, 1.87 (3.00 in the hybrid)
S37 (an ordered state), P-1: +3.3, +3.9, 39.51, 1.82 (2.94 in the hybrid)
F2-6 (an ordering of polymorph F2), P1: +7.0, +7.5, 39.56, 1.74 (2.86 in the hybrid)
F1-3 (an ordering of polymorph F1), P1: +7.9, +8.8, 39.26, 1.69 (2.81 in the hybrid)
F3-3 (an ordering of polymorph F3), P1: +10.2, +9.7, 39.52, 1.63 (2.73 in the hybrid)
S169 (an ordered state), P1: +10.3, +10.3, 39.48, 1.60 (2.71 in the hybrid)
S174 (an ordered state), Pc: +10.4, +10.6, 39.66, 1.86 (2.97 in the hybrid)
S191 (an ordered state), P2/c: +11.4, +11.0, 39.74, 1.80 (2.92 in the hybrid)
S770 (an ordered state), P2: +21.8, +21.6, 39.67, 1.99 (3.14 in the hybrid)
S1148 (an ordered state), P-1: +23.8, +26.2, 39.52, 1.98 (3.12 in the hybrid)
F1-SQS (a special quasirandom structure of polymorph F1), P1: +32.8, +35.8, 39.70, 1.03 (2.08 in the hybrid)
The hybrid's share of exact exchange is 1/ε∞. For S7, S174, S770, S1148, F1-3, F3-1, F3-3, F2-1, F2-6, S19, S36, S37, S191 and S169 it was taken from another low structure's ε∞. Any other ordering takes its framework's.

The polymorphs in DFT, with the static energy of the lowest state calculated for each, in meV per atom above the lowest of all and then against the competing mixture:
F1: 0.0, +5.7
F2: +1.7, +7.4
S19: +1.7, +7.5
S7: +1.9, +7.6
F3: +2.4, +8.1
S36: +3.0, +8.7
S37: +3.3, +9.0
S169: +10.3, +16.0
S174: +10.4, +16.2
S191: +11.4, +17.2
S770: +21.8, +27.5
S1148: +23.8, +29.6
In static DFT Sc2SnI8 lies 5.7 meV/atom above SnI2 and ScI3, which are DFT's lowest mixture of the solids that the potential put in a mixture at any temperature. With the potential's free energies shifted by DFT, the lowest polymorph with DFT and its free energy above the products in meV per atom are F1 at +5.8 at 100 K, F1 at +5.8 at 300 K, F1 at +5.8 at 450 K, F1 at +5.7 at 600 K and F1 at +16.4 at 900 K. On that basis, at 100, 300, 450 and 600 K Sc2SnI8 is unstable, and would split into ScI3 and SnI2; at 900 K it is unstable, and would split into ScI3 and SnI2 gas.

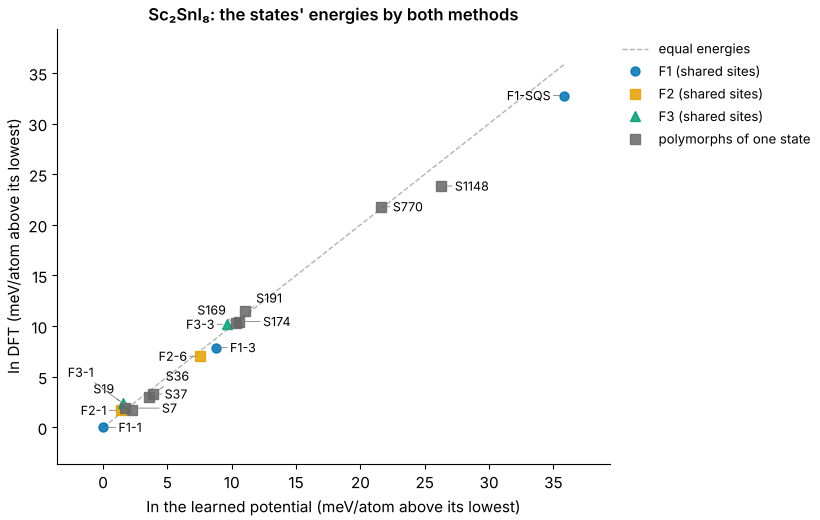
The static energies of the 16 states relaxed in r²SCAN+rVV10 against the learned potential's, by polymorph. Both put F1-1 lowest. After a common shift the two differ by 1.0 meV/atom, as a root mean square.

## Each polymorph's properties

Each polymorph has its own properties, averaged over its own orderings and no others. An ordering's share is the potential's, for all the orderings that it stands for, times the Boltzmann factor of what DFT changes in the energy of its cell. Where one ordering's DFT energy is rough, its polymorph keeps the potential's shares, and DFT moves no weight. An error of 1 meV per atom in a large cell is several kT, so DFT's shares can fall on one ordering by chance, and the average under the potential's own shares follows in brackets. The spread is that over the orderings. The polymorphs' properties are for static structures, with no thermal expansion and no shift of the gap by vibrations.

Polymorph F1 at 100 K: F1-1 100%. That is 1.0 effective orderings, and the weights are the potential's.
volume: 39.31 Å³/atom
r²SCAN+rVV10 gap: 1.914 eV
r²SCAN+rVV10 direct gap: 1.935 eV
gap in the hybrid: 3.066 eV
mean inverse hole mass: 0.81 per electron mass
mean inverse electron mass: 0.25 per electron mass
framework's ε∞: 5.22

Polymorph F1 at 200 K: F1-1 100%. That is 1.0 effective orderings, and the weights are the potential's.
volume: 39.31 Å³/atom, spread 0.00 (39.31)
r²SCAN+rVV10 gap: 1.914 eV, spread 0.001 (1.914)
r²SCAN+rVV10 direct gap: 1.935 eV, spread 0.001 (1.935)
gap in the hybrid: 3.066 eV, spread 0.001 (3.066)
mean inverse hole mass: 0.81 per electron mass, spread 0.00 (0.81)
mean inverse electron mass: 0.25 per electron mass
framework's ε∞: 5.22

Polymorph F1 at 300 K: F1-1 100%. That is 1.0 effective orderings, and DFT moved under 0.05% of the weight.
volume: 39.31 Å³/atom, spread 0.00 (39.31)
r²SCAN+rVV10 gap: 1.913 eV, spread 0.005 (1.914)
r²SCAN+rVV10 direct gap: 1.935 eV, spread 0.005 (1.935)
gap in the hybrid: 3.065 eV, spread 0.006 (3.066)
mean inverse hole mass: 0.80 per electron mass, spread 0.01 (0.81)
mean inverse electron mass: 0.25 per electron mass, spread 0.00 (0.25)
framework's ε∞: 5.22

Polymorph F1 at 450 K: F1-1 99%, F1-3 1.1%. That is 1.0 effective orderings, and DFT moved 0.7% of the weight.
volume: 39.31 Å³/atom, spread 0.01 (39.31)
r²SCAN+rVV10 gap: 1.911 eV, spread 0.023 (1.913)
r²SCAN+rVV10 direct gap: 1.933 eV, spread 0.021 (1.935)
gap in the hybrid: 3.063 eV, spread 0.026 (3.064)
mean inverse hole mass: 0.80 per electron mass, spread 0.04 (0.80)
mean inverse electron mass: 0.25 per electron mass, spread 0.00 (0.25)
framework's ε∞: 5.22

Polymorph F1 at 600 K: F1-1 95%, F1-3 5.3%. That is 1.1 effective orderings, and DFT moved 2.8% of the weight.
volume: 39.31 Å³/atom, spread 0.01 (39.31)
r²SCAN+rVV10 gap: 1.902 eV, spread 0.050 (1.908)
r²SCAN+rVV10 direct gap: 1.925 eV, spread 0.047 (1.930)
gap in the hybrid: 3.052 eV, spread 0.056 (3.059)
mean inverse hole mass: 0.79 per electron mass, spread 0.08 (0.80)
mean inverse electron mass: 0.25 per electron mass, spread 0.00 (0.25)
framework's ε∞: 5.22, over 95% of the weight

Polymorph F1 at 750 K: F1-1 86%, F1-3 14%. That is 1.3 effective orderings, and DFT moved 5.9% of the weight.
volume: 39.30 Å³/atom, spread 0.02 (39.31)
r²SCAN+rVV10 gap: 1.882 eV, spread 0.078 (1.895)
r²SCAN+rVV10 direct gap: 1.906 eV, spread 0.072 (1.918)
gap in the hybrid: 3.030 eV, spread 0.088 (3.045)
mean inverse hole mass: 0.75 per electron mass, spread 0.12 (0.78)
mean inverse electron mass: 0.25 per electron mass, spread 0.01 (0.25)
framework's ε∞: 5.22, over 86% of the weight

Polymorph F1 at 900 K: F1-1 73%, F1-3 27%. That is 1.6 effective orderings, and DFT moved 8.7% of the weight.
volume: 39.30 Å³/atom, spread 0.02 (39.30)
r²SCAN+rVV10 gap: 1.854 eV, spread 0.099 (1.873)
r²SCAN+rVV10 direct gap: 1.880 eV, spread 0.092 (1.898)
gap in the hybrid: 2.998 eV, spread 0.111 (3.020)
mean inverse hole mass: 0.71 per electron mass, spread 0.16 (0.74)
mean inverse electron mass: 0.26 per electron mass, spread 0.01 (0.25)
framework's ε∞: 5.22, over 73% of the weight

Polymorph F1 at 1050 K: F1-1 59%, F1-3 41%. That is 1.9 effective orderings, and DFT moved 10% of the weight.
volume: 39.29 Å³/atom, spread 0.03 (39.29)
r²SCAN+rVV10 gap: 1.823 eV, spread 0.110 (1.845)
r²SCAN+rVV10 direct gap: 1.851 eV, spread 0.102 (1.871)
gap in the hybrid: 2.963 eV, spread 0.124 (2.988)
mean inverse hole mass: 0.66 per electron mass, spread 0.18 (0.69)
mean inverse electron mass: 0.26 per electron mass, spread 0.01 (0.26)
framework's ε∞: 5.22, over 59% of the weight

Polymorph F1 at 1200 K: F1-3 54%, F1-1 46%. That is 2.0 effective orderings, and DFT moved 9.4% of the weight.
volume: 39.28 Å³/atom, spread 0.03 (39.29)
r²SCAN+rVV10 gap: 1.794 eV, spread 0.112 (1.815)
r²SCAN+rVV10 direct gap: 1.824 eV, spread 0.104 (1.844)
gap in the hybrid: 2.931 eV, spread 0.125 (2.955)
mean inverse hole mass: 0.61 per electron mass, spread 0.18 (0.65)
mean inverse electron mass: 0.26 per electron mass, spread 0.01 (0.26)
framework's ε∞: 5.22, over 46% of the weight

Polymorph F1 at 1500 K: F1-3 72%, F1-1 28%. That is 1.7 effective orderings, and DFT moved 6.5% of the weight.
volume: 39.27 Å³/atom, spread 0.02 (39.28)
r²SCAN+rVV10 gap: 1.752 eV, spread 0.100 (1.767)
r²SCAN+rVV10 direct gap: 1.786 eV, spread 0.093 (1.799)
gap in the hybrid: 2.884 eV, spread 0.113 (2.901)
mean inverse hole mass: 0.55 per electron mass, spread 0.16 (0.57)
mean inverse electron mass: 0.27 per electron mass, spread 0.01 (0.26)
framework's ε∞: 5.22, over 28% of the weight

Polymorph F1 at 1800 K: F1-3 82%, F1-1 18%. That is 1.4 effective orderings, and DFT moved 4.0% of the weight.
volume: 39.27 Å³/atom, spread 0.02 (39.27)
r²SCAN+rVV10 gap: 1.729 eV, spread 0.085 (1.738)
r²SCAN+rVV10 direct gap: 1.764 eV, spread 0.079 (1.772)
gap in the hybrid: 2.858 eV, spread 0.096 (2.868)
mean inverse hole mass: 0.51 per electron mass, spread 0.14 (0.52)
mean inverse electron mass: 0.27 per electron mass, spread 0.01 (0.27)
framework's ε∞: 5.22, over 18% of the weight

Polymorph F2 at 100 K: F2-1 100%. That is 1.0 effective orderings, and the weights are the potential's.
volume: 39.38 Å³/atom
r²SCAN+rVV10 gap: 1.895 eV
r²SCAN+rVV10 direct gap: 1.914 eV
gap in the hybrid: 3.033 eV
mean inverse hole mass: 0.89 per electron mass
mean inverse electron mass: 0.09 per electron mass

Polymorph F2 at 200 K: F2-1 100%. That is 1.0 effective orderings, and DFT moved under 0.05% of the weight.
volume: 39.38 Å³/atom, spread 0.00 (39.38)
r²SCAN+rVV10 gap: 1.895 eV, spread 0.001 (1.895)
r²SCAN+rVV10 direct gap: 1.914 eV, spread 0.002 (1.914)
gap in the hybrid: 3.033 eV, spread 0.002 (3.033)
mean inverse hole mass: 0.89 per electron mass, spread 0.00 (0.89)
mean inverse electron mass: 0.09 per electron mass, spread 0.00 (0.09)

Polymorph F2 at 300 K: F2-1 100%. That is 1.0 effective orderings, and DFT moved 0.3% of the weight.
volume: 39.38 Å³/atom, spread 0.01 (39.38)
r²SCAN+rVV10 gap: 1.895 eV, spread 0.009 (1.895)
r²SCAN+rVV10 direct gap: 1.914 eV, spread 0.010 (1.914)
gap in the hybrid: 3.032 eV, spread 0.010 (3.033)
mean inverse hole mass: 0.89 per electron mass, spread 0.01 (0.89)
mean inverse electron mass: 0.09 per electron mass, spread 0.01 (0.09)

Polymorph F2 at 450 K: F2-1 96%, F2-6 4.3%. That is 1.1 effective orderings, and DFT moved 2.6% of the weight.
volume: 39.38 Å³/atom, spread 0.04 (39.38)
r²SCAN+rVV10 gap: 1.889 eV, spread 0.032 (1.893)
r²SCAN+rVV10 direct gap: 1.907 eV, spread 0.036 (1.911)
gap in the hybrid: 3.025 eV, spread 0.036 (3.030)
mean inverse hole mass: 0.89 per electron mass, spread 0.04 (0.89)
mean inverse electron mass: 0.10 per electron mass, spread 0.03 (0.10)

Polymorph F2 at 600 K: F2-1 85%, F2-6 15%. That is 1.3 effective orderings, and DFT moved 6.8% of the weight.
volume: 39.40 Å³/atom, spread 0.06 (39.39)
r²SCAN+rVV10 gap: 1.872 eV, spread 0.056 (1.883)
r²SCAN+rVV10 direct gap: 1.888 eV, spread 0.062 (1.900)
gap in the hybrid: 3.007 eV, spread 0.062 (3.019)
mean inverse hole mass: 0.91 per electron mass, spread 0.07 (0.90)
mean inverse electron mass: 0.12 per electron mass, spread 0.06 (0.11)

Polymorph F2 at 750 K: F2-1 71%, F2-6 29%. That is 1.7 effective orderings, and DFT moved 10% of the weight.
volume: 39.43 Å³/atom, spread 0.08 (39.41)
r²SCAN+rVV10 gap: 1.850 eV, spread 0.071 (1.866)
r²SCAN+rVV10 direct gap: 1.863 eV, spread 0.080 (1.881)
gap in the hybrid: 2.982 eV, spread 0.079 (3.000)
mean inverse hole mass: 0.94 per electron mass, spread 0.09 (0.92)
mean inverse electron mass: 0.14 per electron mass, spread 0.08 (0.12)

Polymorph F2 at 900 K: F2-1 57%, F2-6 43%. That is 2.0 effective orderings, and DFT moved 11% of the weight.
volume: 39.45 Å³/atom, spread 0.09 (39.43)
r²SCAN+rVV10 gap: 1.829 eV, spread 0.077 (1.845)
r²SCAN+rVV10 direct gap: 1.839 eV, spread 0.087 (1.858)
gap in the hybrid: 2.958 eV, spread 0.086 (2.977)
mean inverse hole mass: 0.97 per electron mass, spread 0.10 (0.95)
mean inverse electron mass: 0.16 per electron mass, spread 0.08 (0.15)

Polymorph F2 at 1050 K: F2-6 54%, F2-1 46%. That is 2.0 effective orderings, and DFT moved 10% of the weight.
volume: 39.47 Å³/atom, spread 0.09 (39.46)
r²SCAN+rVV10 gap: 1.811 eV, spread 0.078 (1.826)
r²SCAN+rVV10 direct gap: 1.819 eV, spread 0.087 (1.837)
gap in the hybrid: 2.938 eV, spread 0.087 (2.955)
mean inverse hole mass: 0.99 per electron mass, spread 0.10 (0.97)
mean inverse electron mass: 0.18 per electron mass, spread 0.08 (0.17)

Polymorph F2 at 1200 K: F2-6 63%, F2-1 37%. That is 1.9 effective orderings, and DFT moved 8.4% of the weight.
volume: 39.49 Å³/atom, spread 0.09 (39.47)
r²SCAN+rVV10 gap: 1.797 eV, spread 0.076 (1.810)
r²SCAN+rVV10 direct gap: 1.804 eV, spread 0.085 (1.818)
gap in the hybrid: 2.923 eV, spread 0.084 (2.937)
mean inverse hole mass: 1.01 per electron mass, spread 0.10 (0.99)
mean inverse electron mass: 0.20 per electron mass, spread 0.08 (0.18)

Polymorph F2 at 1500 K: F2-6 75%, F2-1 25%. That is 1.6 effective orderings, and DFT moved 5.5% of the weight.
volume: 39.51 Å³/atom, spread 0.08 (39.50)
r²SCAN+rVV10 gap: 1.778 eV, spread 0.068 (1.786)
r²SCAN+rVV10 direct gap: 1.782 eV, spread 0.076 (1.792)
gap in the hybrid: 2.901 eV, spread 0.075 (2.911)
mean inverse hole mass: 1.04 per electron mass, spread 0.09 (1.02)
mean inverse electron mass: 0.22 per electron mass, spread 0.07 (0.21)

Polymorph F2 at 1800 K: F2-6 82%, F2-1 18%. That is 1.4 effective orderings, and DFT moved 3.6% of the weight.
volume: 39.53 Å³/atom, spread 0.07 (39.52)
r²SCAN+rVV10 gap: 1.766 eV, spread 0.060 (1.772)
r²SCAN+rVV10 direct gap: 1.770 eV, spread 0.067 (1.776)
gap in the hybrid: 2.889 eV, spread 0.066 (2.895)
mean inverse hole mass: 1.05 per electron mass, spread 0.08 (1.04)
mean inverse electron mass: 0.23 per electron mass, spread 0.06 (0.22)

Polymorph S19, which is taken as one ordered structure:
volume: 39.40 Å³/atom
r²SCAN+rVV10 gap: 1.829 eV
r²SCAN+rVV10 direct gap: 1.917 eV
gap in the hybrid: 2.981 eV
mean inverse hole mass: 1.03 per electron mass
mean inverse electron mass: 0.17 per electron mass

Polymorph S7, which is taken as one ordered structure:
volume: 39.51 Å³/atom
r²SCAN+rVV10 gap: 1.897 eV
r²SCAN+rVV10 direct gap: 1.922 eV
gap in the hybrid: 3.037 eV
mean inverse hole mass: 0.45 per electron mass
mean inverse electron mass: 0.18 per electron mass

Polymorph F3 at 100 K: F3-1 100%. That is 1.0 effective orderings, and the weights are the potential's.
volume: 39.65 Å³/atom
r²SCAN+rVV10 gap: 1.870 eV
r²SCAN+rVV10 direct gap: 1.991 eV
gap in the hybrid: 3.017 eV
mean inverse hole mass: 0.78 per electron mass
mean inverse electron mass: 0.37 per electron mass

Polymorph F3 at 200 K: F3-1 100%. That is 1.0 effective orderings, and the weights are the potential's.
volume: 39.65 Å³/atom, spread 0.00 (39.65)
r²SCAN+rVV10 gap: 1.870 eV, spread 0.001 (1.870)
r²SCAN+rVV10 direct gap: 1.991 eV, spread 0.001 (1.991)
gap in the hybrid: 3.017 eV, spread 0.001 (3.017)
mean inverse hole mass: 0.78 per electron mass, spread 0.00 (0.78)
mean inverse electron mass: 0.37 per electron mass, spread 0.00 (0.37)

Polymorph F3 at 300 K: F3-1 100%. That is 1.0 effective orderings, and DFT moved under 0.05% of the weight.
volume: 39.65 Å³/atom, spread 0.00 (39.65)
r²SCAN+rVV10 gap: 1.870 eV, spread 0.006 (1.870)
r²SCAN+rVV10 direct gap: 1.991 eV, spread 0.008 (1.991)
gap in the hybrid: 3.017 eV, spread 0.007 (3.017)
mean inverse hole mass: 0.78 per electron mass, spread 0.00 (0.78)
mean inverse electron mass: 0.37 per electron mass, spread 0.00 (0.37)

Polymorph F3 at 450 K: F3-1 99%, F3-3 1.2%. That is 1.0 effective orderings, and DFT moved 0.4% of the weight.
volume: 39.65 Å³/atom, spread 0.01 (39.65)
r²SCAN+rVV10 gap: 1.867 eV, spread 0.026 (1.868)
r²SCAN+rVV10 direct gap: 1.987 eV, spread 0.033 (1.988)
gap in the hybrid: 3.014 eV, spread 0.032 (3.015)
mean inverse hole mass: 0.78 per electron mass, spread 0.01 (0.78)
mean inverse electron mass: 0.37 per electron mass, spread 0.00 (0.37)

Polymorph F3 at 600 K: F3-1 94%, F3-3 5.7%. That is 1.1 effective orderings, and DFT moved 1.3% of the weight.
volume: 39.65 Å³/atom, spread 0.03 (39.65)
r²SCAN+rVV10 gap: 1.856 eV, spread 0.056 (1.859)
r²SCAN+rVV10 direct gap: 1.974 eV, spread 0.071 (1.978)
gap in the hybrid: 3.001 eV, spread 0.068 (3.005)
mean inverse hole mass: 0.79 per electron mass, spread 0.01 (0.79)
mean inverse electron mass: 0.37 per electron mass, spread 0.00 (0.37)

Polymorph F3 at 750 K: F3-1 85%, F3-3 15%. That is 1.3 effective orderings, and DFT moved 2.5% of the weight.
volume: 39.64 Å³/atom, spread 0.05 (39.64)
r²SCAN+rVV10 gap: 1.835 eV, spread 0.085 (1.841)
r²SCAN+rVV10 direct gap: 1.946 eV, spread 0.108 (1.954)
gap in the hybrid: 2.974 eV, spread 0.103 (2.982)
mean inverse hole mass: 0.79 per electron mass, spread 0.02 (0.79)
mean inverse electron mass: 0.37 per electron mass, spread 0.01 (0.37)

Polymorph F3 at 900 K: F3-1 73%, F3-3 27%. That is 1.7 effective orderings, and DFT moved 3.4% of the weight.
volume: 39.62 Å³/atom, spread 0.06 (39.62)
r²SCAN+rVV10 gap: 1.804 eV, spread 0.107 (1.812)
r²SCAN+rVV10 direct gap: 1.908 eV, spread 0.136 (1.918)
gap in the hybrid: 2.938 eV, spread 0.130 (2.948)
mean inverse hole mass: 0.80 per electron mass, spread 0.03 (0.80)
mean inverse electron mass: 0.37 per electron mass, spread 0.01 (0.37)

Polymorph F3 at 1050 K: F3-1 59%, F3-3 41%. That is 1.9 effective orderings, and DFT moved 3.7% of the weight.
volume: 39.60 Å³/atom, spread 0.06 (39.61)
r²SCAN+rVV10 gap: 1.771 eV, spread 0.119 (1.780)
r²SCAN+rVV10 direct gap: 1.865 eV, spread 0.150 (1.877)
gap in the hybrid: 2.897 eV, spread 0.144 (2.908)
mean inverse hole mass: 0.81 per electron mass, spread 0.03 (0.81)
mean inverse electron mass: 0.38 per electron mass, spread 0.01 (0.38)

Polymorph F3 at 1200 K: F3-3 54%, F3-1 46%. That is 2.0 effective orderings, and DFT moved 3.4% of the weight.
volume: 39.58 Å³/atom, spread 0.06 (39.59)
r²SCAN+rVV10 gap: 1.740 eV, spread 0.120 (1.748)
r²SCAN+rVV10 direct gap: 1.827 eV, spread 0.152 (1.837)
gap in the hybrid: 2.860 eV, spread 0.146 (2.870)
mean inverse hole mass: 0.82 per electron mass, spread 0.03 (0.82)
mean inverse electron mass: 0.38 per electron mass, spread 0.01 (0.38)

Polymorph F3 at 1500 K: F3-3 72%, F3-1 28%. That is 1.7 effective orderings, and DFT moved 2.2% of the weight.
volume: 39.56 Å³/atom, spread 0.06 (39.56)
r²SCAN+rVV10 gap: 1.696 eV, spread 0.108 (1.702)
r²SCAN+rVV10 direct gap: 1.771 eV, spread 0.137 (1.778)
gap in the hybrid: 2.807 eV, spread 0.131 (2.813)
mean inverse hole mass: 0.83 per electron mass, spread 0.03 (0.83)
mean inverse electron mass: 0.38 per electron mass, spread 0.01 (0.38)

Polymorph F3 at 1800 K: F3-3 82%, F3-1 18%. That is 1.4 effective orderings, and DFT moved 1.4% of the weight.
volume: 39.55 Å³/atom, spread 0.05 (39.55)
r²SCAN+rVV10 gap: 1.671 eV, spread 0.092 (1.675)
r²SCAN+rVV10 direct gap: 1.739 eV, spread 0.116 (1.743)
gap in the hybrid: 2.777 eV, spread 0.111 (2.780)
mean inverse hole mass: 0.84 per electron mass, spread 0.02 (0.83)
mean inverse electron mass: 0.38 per electron mass, spread 0.01 (0.38)

Polymorph S36, which is taken as one ordered structure:
volume: 39.74 Å³/atom
r²SCAN+rVV10 gap: 1.873 eV
r²SCAN+rVV10 direct gap: 1.905 eV
gap in the hybrid: 3.001 eV
mean inverse hole mass: 0.79 per electron mass
mean inverse electron mass: 0.17 per electron mass

Polymorph S37, which is taken as one ordered structure:
volume: 39.51 Å³/atom
r²SCAN+rVV10 gap: 1.815 eV
r²SCAN+rVV10 direct gap: 1.869 eV
gap in the hybrid: 2.944 eV
mean inverse hole mass: 1.01 per electron mass
mean inverse electron mass: 0.27 per electron mass

Polymorph S169, which is taken as one ordered structure:
volume: 39.48 Å³/atom
r²SCAN+rVV10 gap: 1.599 eV
r²SCAN+rVV10 direct gap: 1.641 eV
gap in the hybrid: 2.712 eV
mean inverse hole mass: 0.59 per electron mass
mean inverse electron mass: 0.08 per electron mass

Polymorph S174, which is taken as one ordered structure:
volume: 39.66 Å³/atom
r²SCAN+rVV10 gap: 1.856 eV
r²SCAN+rVV10 direct gap: 1.936 eV
gap in the hybrid: 2.974 eV
mean inverse hole mass: 1.34 per electron mass
mean inverse electron mass: 0.17 per electron mass

Polymorph S191, which is taken as one ordered structure:
volume: 39.74 Å³/atom
r²SCAN+rVV10 gap: 1.805 eV
r²SCAN+rVV10 direct gap: 1.871 eV
gap in the hybrid: 2.920 eV
mean inverse hole mass: 1.44 per electron mass
mean inverse electron mass: 0.10 per electron mass

Polymorph S770, which is taken as one ordered structure:
volume: 39.67 Å³/atom
r²SCAN+rVV10 gap: 1.992 eV
r²SCAN+rVV10 direct gap: 2.070 eV
gap in the hybrid: 3.137 eV
mean inverse hole mass: 0.81 per electron mass
mean inverse electron mass: 0.20 per electron mass

Polymorph S1148, which is taken as one ordered structure:
volume: 39.52 Å³/atom
r²SCAN+rVV10 gap: 1.983 eV
r²SCAN+rVV10 direct gap: 2.010 eV
gap in the hybrid: 3.125 eV
mean inverse hole mass: 0.64 per electron mass
mean inverse electron mass: 0.14 per electron mass

The average r²SCAN+rVV10 gap of polymorph F1 at 300 K, as each ordering's share times its value:
F1-1: 0.9995 × 1.914 = 1.9126
F1-3: 0.0005 × 1.690 = 0.0009
The sum is 1.9135 over shares of 1.0000, which gives 1.913 eV.

The average r²SCAN+rVV10 gap of polymorph F1 at 900 K, as each ordering's share times its value:
F1-1: 0.7320 × 1.914 = 1.4008
F1-3: 0.2680 × 1.690 = 0.4529
The sum is 1.8537 over shares of 1.0000, which gives 1.854 eV.

The average r²SCAN+rVV10 gap of polymorph F2 at 300 K, as each ordering's share times its value:
F2-1: 0.9966 × 1.895 = 1.8890
F2-6: 0.0034 × 1.739 = 0.0060
The sum is 1.8949 over shares of 1.0000, which gives 1.895 eV.

The average r²SCAN+rVV10 gap of polymorph F2 at 900 K, as each ordering's share times its value:
F2-1: 0.5729 × 1.895 = 1.0859
F2-6: 0.4271 × 1.739 = 0.7426
The sum is 1.8285 over shares of 1.0000, which gives 1.829 eV.

The average r²SCAN+rVV10 gap of polymorph F3 at 300 K, as each ordering's share times its value:
F3-1: 0.9994 × 1.870 = 1.8688
F3-3: 0.0006 × 1.629 = 0.0010
The sum is 1.8698 over shares of 1.0000, which gives 1.870 eV.

The average r²SCAN+rVV10 gap of polymorph F3 at 900 K, as each ordering's share times its value:
F3-1: 0.7272 × 1.870 = 1.3598
F3-3: 0.2728 × 1.629 = 0.4443
The sum is 1.8041 over shares of 1.0000, which gives 1.804 eV.

The mean density of states of polymorph F1 at 300 K, per eV and atom, every 0.2 eV from -8 eV, with each ordering's valence top or Fermi level at 0:
0.00 0.00 0.00 0.00 0.00 0.00 0.04 0.57 0.29 0.00 0.00 0.00 0.00 0.00 0.00 0.00 0.00 0.00 0.00 0.00 0.16 0.80 1.12 1.08 1.15 1.21 1.14 1.14 1.39 1.66 1.63 1.39 1.41 1.41 1.22 1.51 1.19 0.33 0.41 0.33 0.14 0.01 0.00 0.00 0.00 0.00 0.00 0.00 0.00 0.18 1.06 1.63 1.83 0.72 0.04 0.36 1.18 1.92 1.43

The mean density of states of polymorph F1 at 900 K, per eV and atom, every 0.2 eV from -8 eV, with each ordering's valence top or Fermi level at 0:
0.00 0.00 0.00 0.00 0.00 0.01 0.12 0.51 0.26 0.01 0.00 0.00 0.00 0.00 0.00 0.00 0.00 0.00 0.00 0.05 0.32 0.86 1.08 1.08 1.16 1.19 1.15 1.20 1.45 1.64 1.58 1.37 1.41 1.38 1.25 1.47 1.03 0.31 0.38 0.31 0.14 0.01 0.00 0.00 0.00 0.00 0.00 0.00 0.05 0.40 1.19 1.64 1.61 0.56 0.12 0.54 1.29 1.77 1.30

The mean density of states of polymorph F2 at 300 K, per eV and atom, every 0.2 eV from -8 eV, with each ordering's valence top or Fermi level at 0:
0.00 0.00 0.00 0.00 0.00 0.00 0.05 0.63 0.23 0.00 0.00 0.00 0.00 0.00 0.00 0.00 0.00 0.00 0.00 0.00 0.24 0.84 1.08 1.19 1.22 1.06 1.11 1.22 1.39 1.63 1.67 1.48 1.46 1.39 1.10 1.40 1.14 0.32 0.42 0.36 0.10 0.00 0.00 0.00 0.00 0.00 0.00 0.00 0.00 0.31 1.16 1.67 1.73 0.56 0.03 0.47 1.35 1.81 1.34

The mean density of states of polymorph F2 at 900 K, per eV and atom, every 0.2 eV from -8 eV, with each ordering's valence top or Fermi level at 0:
0.00 0.00 0.00 0.00 0.00 0.01 0.19 0.55 0.17 0.00 0.00 0.00 0.00 0.00 0.00 0.00 0.00 0.00 0.00 0.05 0.43 0.91 1.11 1.13 1.19 1.07 1.12 1.27 1.49 1.63 1.61 1.44 1.45 1.34 1.17 1.37 0.93 0.31 0.38 0.30 0.11 0.00 0.00 0.00 0.00 0.00 0.00 0.00 0.04 0.52 1.32 1.75 1.44 0.36 0.14 0.69 1.47 1.65 1.18

The mean density of states of polymorph F3 at 300 K, per eV and atom, every 0.2 eV from -8 eV, with each ordering's valence top or Fermi level at 0:
0.00 0.00 0.00 0.00 0.00 0.00 0.05 0.58 0.28 0.00 0.00 0.00 0.00 0.00 0.00 0.00 0.00 0.00 0.00 0.00 0.17 0.78 1.09 1.20 1.16 1.14 1.07 1.15 1.42 1.61 1.61 1.57 1.52 1.43 1.07 1.45 1.15 0.36 0.41 0.33 0.13 0.00 0.00 0.00 0.00 0.00 0.00 0.00 0.00 0.23 1.11 1.65 1.80 0.64 0.03 0.47 1.29 1.79 1.37 1.03 0.37 0.03 0.00 0.00 0.00 0.00 0.03

The mean density of states of polymorph F3 at 900 K, per eV and atom, every 0.2 eV from -8 eV, with each ordering's valence top or Fermi level at 0:
0.00 0.00 0.00 0.00 0.00 0.00 0.05 0.57 0.29 0.01 0.00 0.00 0.00 0.00 0.00 0.00 0.00 0.00 0.01 0.09 0.28 0.81 1.10 1.20 1.15 1.11 1.10 1.21 1.46 1.59 1.56 1.55 1.50 1.37 1.13 1.38 1.04 0.32 0.41 0.31 0.13 0.01 0.00 0.00 0.00 0.00 0.00 0.00 0.11 0.46 1.21 1.60 1.57 0.49 0.14 0.67 1.33 1.66 1.26 0.93 0.35 0.03 0.00 0.00 0.00 0.00 0.07

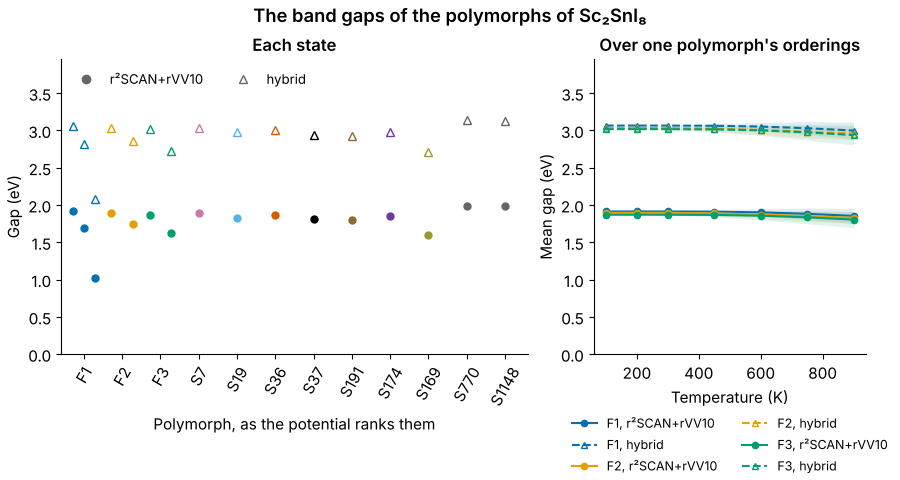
Left, the gaps of each polymorph's states that have DFT, with the hybrid's as triangles; in r²SCAN+rVV10 F1 has 1.03 to 1.91 eV, counting the cell that began quasirandom. Right, each polymorph with shared sites averaged over its own static orderings alone, with their spread shaded. In r²SCAN+rVV10 F1 has 1.91 eV at 300 K and 1.85 at 900 K; F2 has 1.89 eV at 300 K and 1.83 at 900 K; F3 has 1.87 eV at 300 K and 1.80 at 900 K.

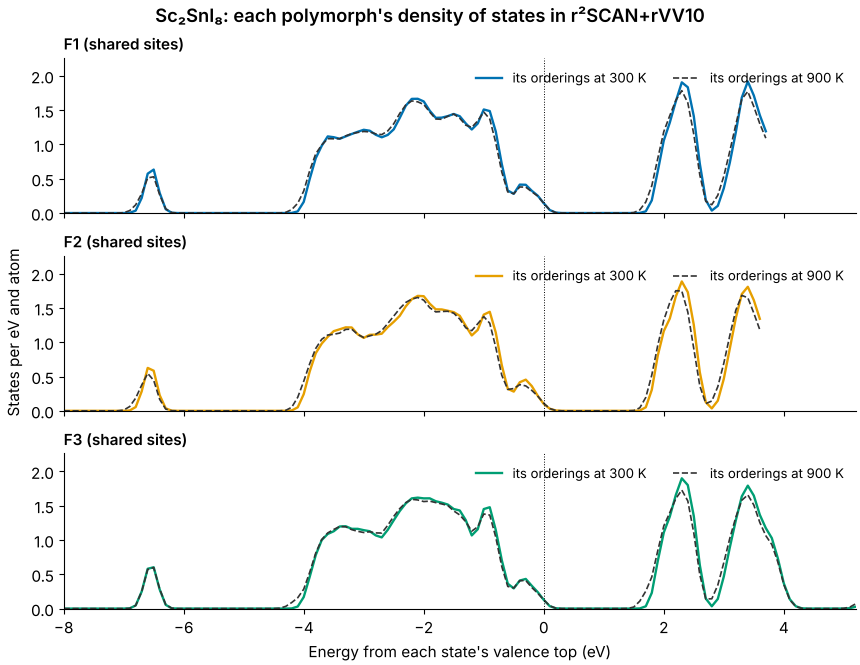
The density of states of F1, F2 and F3, the lowest 3 polymorphs in the potential at 300 K that have DFT. F1, F2 and F3 are each averaged over its own static orderings, as weighted at 300 and 900 K. Each state's valence top is put at 0, and each is smeared by 0.1 eV.
